# The vibrations of Yb8Sm4Eu15

Yb8Sm4Eu15 is treated as an alloy, with no charges. These are the harmonic vibrations of its low states, in a learned interatomic potential.

## S1, at 0.0 meV/atom

Harmonic phonons, in a supercell of 162 atoms: the mean frequency is 1.83 THz and the highest 3.06 THz.
At the few wave vectors tested for instability, no mode lies below 0.3i THz.
The zero-point energy is 11.4 meV/atom. The vibrational free energy is -99.9 meV/atom at 300 K and -556.3 at 900 K, with entropies of 6.89 and 10.18 k per atom.

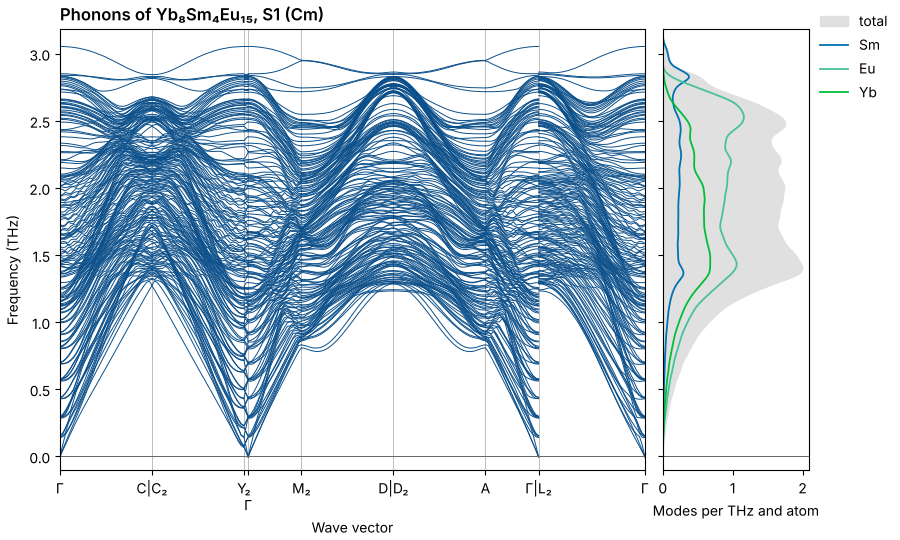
The phonon dispersion of S1, the lowest state, and its density of states by element, from finite displacements in a supercell of 864 atoms in the learned potential, with no splitting of longitudinal and transverse optical modes at Γ. No branch is imaginary. The top tenth of the frequency range, which ends near 3.1 THz, is 68% Sm and 28% Eu by kinetic energy, and the lowest 15% of the modes are 55% Eu and 35% Yb.

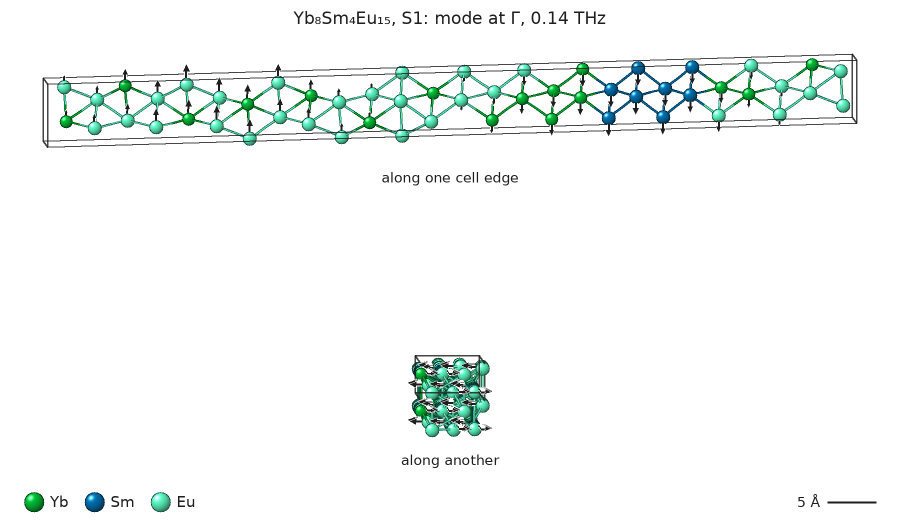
The lowest optical mode at Γ, in S1: 0.14 THz (5 cm⁻¹). By kinetic energy it is 45% Eu, 33% Yb and 22% Sm. The arrows give the atoms' displacements, much enlarged and seen along two edges of the cell. Those under 15% of the largest are left out.

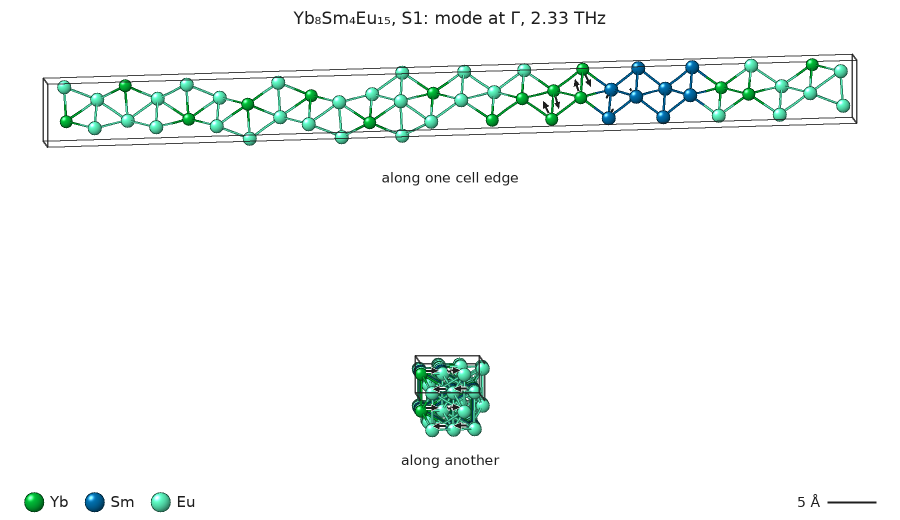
The mode at Γ in which Yb carries most of the motion, in S1: 2.33 THz (78 cm⁻¹). By kinetic energy it is 89% Yb. The arrows give the atoms' displacements, much enlarged and seen along two edges of the cell. Those under 15% of the largest are left out.

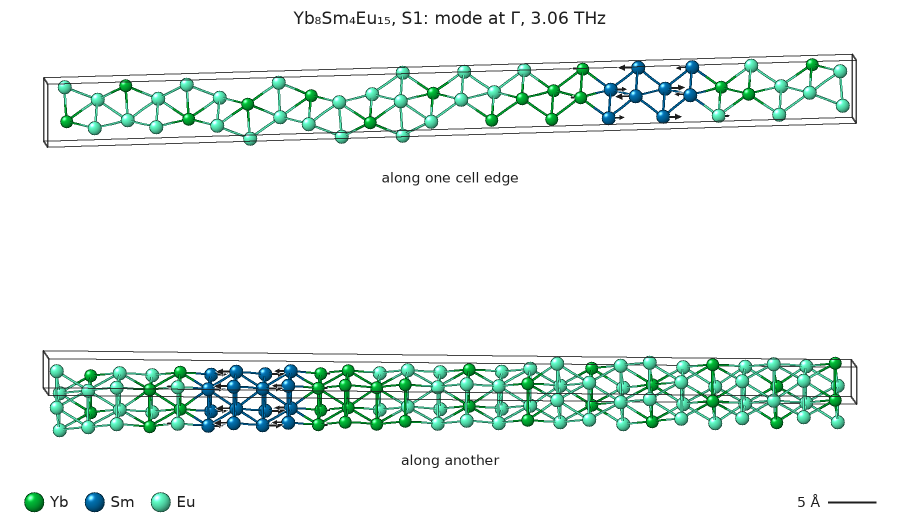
The highest mode at Γ, in S1: 3.06 THz (102 cm⁻¹). By kinetic energy it is 93% Sm. The arrows give the atoms' displacements, much enlarged and seen along two edges of the cell. Those under 15% of the largest are left out.
